# The statistical mechanics of Ti2Sn3S7O28

The nominal charges in Ti2Sn3S7O28 are Ti +4, Sn +2, S +6 and O -2. This works out the orderings within each of its polymorphs, which polymorph is lowest at each temperature, and whether it would split into other compounds. These energies come from a learned interatomic potential, not from DFT, and are for static structures at zero pressure. Heights are in meV per atom above the lowest state that the search found. A structure is given by its space group, its conventional cell in Å and degrees, and one atom of each site, with its Wyckoff position and fractional coordinates. Wave vectors and meshes refer to the primitive cell that was calculated, which isn't always the one printed. An atom's neighbours are those within 1.2 times the distance of its nearest, with each distance scaled by the two atoms' covalent radii, and any within the sum of those radii.

## Exchanges

The energy in eV to exchange two atoms and relax, from the cheapest to the dearest exchange tried:
In S1, in a cell of 40 atoms: S with Ti, 2.61 to 7.36; S with Sn, 1.31 to 6.68; Ti with Sn, 0.04 to 2.73.
In S6, in a cell of 40 atoms: S with Ti, 2.21 to 7.14; S with Sn, 1.24 to 7.32; Ti with Sn, 0.14 to 3.84.
In S8, in a cell of 40 atoms: S with Ti, 2.99 to 6.01; S with Sn, 1.19 to 8.25; Ti with Sn, 0.16 to 2.07.

## Framework F1

Framework F1 was taken from state S1. In its cell of 40 atoms, Ti and Sn share sites, which gives 10 arrangements. With the shared sites taken as alike it has space group P1, and 1 symmetry operations map the cell on itself. Symmetry leaves 10 distinct ones, and all were relaxed.

At 300 K, kT = 0.02585 eV. For F1, the 10 largest terms g exp(−ΔE/kT), with ΔE in eV for the cell of 40 atoms above its lowest ordering, and g the number of arrangements that an ordering stands for:
1 × exp(−0.0000/0.02585) = 1
1 × exp(−0.0383/0.02585) = 0.2275
1 × exp(−0.7188/0.02585) = 8.395e-13
1 × exp(−1.2554/0.02585) = 8.145e-22
1 × exp(−1.4557/0.02585) = 3.507e-25
1 × exp(−1.5518/0.02585) = 8.529e-27
1 × exp(−1.6817/0.02585) = 5.611e-29
1 × exp(−1.7934/0.02585) = 7.462e-31
1 × exp(−2.0353/0.02585) = 6.439e-35
1 × exp(−4.3157/0.02585) = 3.161e-73
Z = 1.227, so F = −kT ln Z = -0.0053 eV for the cell, or -0.13 meV/atom. The mean ΔE is 0.0071 eV, so S = ln Z + ⟨ΔE⟩/kT = 0.205 + 0.274 = 0.479 k for the cell, against ln 10 = 2.302 k for a random arrangement.

At 900 K, kT = 0.07756 eV. For F1, the 10 largest terms g exp(−ΔE/kT), with ΔE in eV for the cell of 40 atoms above its lowest ordering, and g the number of arrangements that an ordering stands for:
1 × exp(−0.0000/0.07756) = 1
1 × exp(−0.0383/0.07756) = 0.6104
1 × exp(−0.7188/0.07756) = 9.434e-05
1 × exp(−1.2554/0.07756) = 9.339e-08
1 × exp(−1.4557/0.07756) = 7.052e-09
1 × exp(−1.5518/0.07756) = 2.043e-09
1 × exp(−1.6817/0.07756) = 3.828e-10
1 × exp(−1.7934/0.07756) = 9.07e-11
1 × exp(−2.0353/0.07756) = 4.008e-12
1 × exp(−4.3157/0.07756) = 6.812e-25
Z = 1.611, so F = −kT ln Z = -0.0370 eV for the cell, or -0.92 meV/atom. The mean ΔE is 0.0146 eV, so S = ln Z + ⟨ΔE⟩/kT = 0.477 + 0.188 = 0.664 k for the cell, against ln 10 = 2.302 k for a random arrangement.

For F1 against temperature: the mean energy and the free energy of the arrangements (meV/atom above the lowest state, without vibrations), their entropy and heat capacity (k per atom), the lowest ordering's share, and the Warren–Cowley parameters of nearest shared sites (Ti-Sn), which are negative where unlike neighbours are commoner than by chance. Where the atoms' sizes differ much, that shell can miss the longer bonds, and since the parameters are normalised by the overall composition they can then pass their usual bounds. An ordering's symmetry copies count as arrangements here. A random arrangement's entropy is 0.058 k per atom.
100 K: E 0.0, F 0.0, S 0.002, C 0.006, lowest 99%, α -1.08
200 K: E +0.1, F 0.0, S 0.008, C 0.011, lowest 90%, α -1.08
300 K: E +0.2, F -0.1, S 0.012, C 0.008, lowest 81%, α -1.08
450 K: E +0.3, F -0.3, S 0.015, C 0.005, lowest 73%, α -1.08
600 K: E +0.3, F -0.5, S 0.016, C 0.003, lowest 68%, α -1.08
750 K: E +0.3, F -0.7, S 0.016, C 0.002, lowest 64%, α -1.08
900 K: E +0.4, F -0.9, S 0.017, C 0.002, lowest 62%, α -1.08
1050 K: E +0.4, F -1.1, S 0.017, C 0.001, lowest 60%, α -1.08
1200 K: E +0.4, F -1.4, S 0.017, C 0.002, lowest 59%, α -1.08
1500 K: E +0.4, F -1.8, S 0.017, C 0.002, lowest 57%, α -1.08
1800 K: E +0.5, F -2.3, S 0.018, C 0.004, lowest 56%, α -1.07

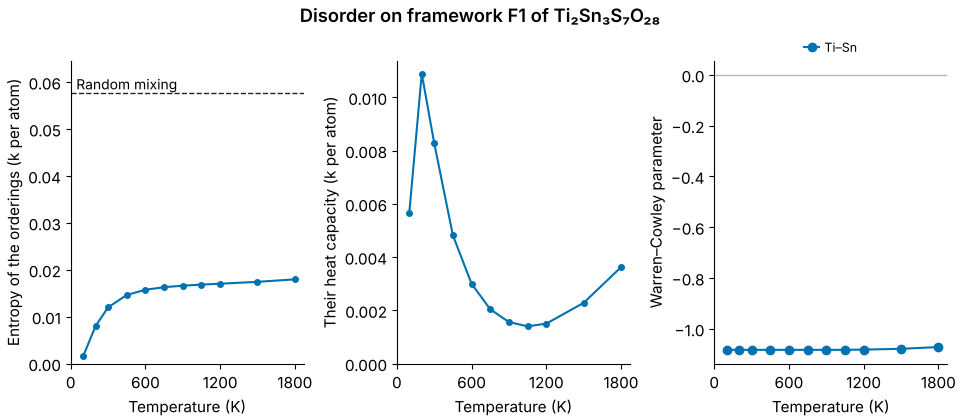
The orderings of framework F1 in equilibrium, without vibrations. Their entropy is 0.012 k per atom at 300 K and 0.017 at 900 K, against 0.058 for random mixing. A negative Warren–Cowley parameter means that unlike neighbours are commoner than by chance.

The lowest ordering of F1:
P1; a 4.935, b 9.519, c 12.228, α 104.0, β 96.1, γ 94.8
Ti 0.511 0.471 0.738
Ti 0.123 0.630 0.409
Sn 0.361 0.548 0.145
Sn 0.134 0.195 0.486
Sn 0.749 0.012 0.887
S 0.621 0.824 0.361
S 0.309 0.283 0.923
S 0.053 0.678 0.694
S 0.703 0.148 0.660
S 0.842 0.650 0.008
S 0.588 0.410 0.358
S 0.174 0.030 0.161
O 0.579 0.238 0.946
O 0.150 0.680 0.585
O 0.720 0.970 0.369
O 0.371 0.810 0.417
O 0.986 0.819 0.752
O 0.108 0.157 0.870
O 0.700 0.546 0.065
O 0.502 0.263 0.359
O 0.512 0.128 0.556
O 0.605 0.045 0.723
O 0.877 0.451 0.410
O 0.766 0.794 0.042
O 0.283 0.637 0.766
O 0.822 0.747 0.417
O 0.311 0.389 0.854
O 0.811 0.566 0.670
O 0.212 0.355 0.035
O 0.560 0.744 0.239
O 0.565 0.427 0.240
O 0.976 0.119 0.629
O 0.145 0.653 0.046
O 0.427 0.515 0.428
O 0.794 0.584 0.887
O 0.724 0.299 0.731
O 0.308 0.387 0.618
O 0.105 0.575 0.262
O 0.960 0.124 0.173
O 0.291 0.006 0.057
Ti has 6 O at 1.67–2.16 Å; Sn has 3 or 6 O at 2.00–2.35 Å; S has 2 or 4 O at 1.42–1.51 Å.
Volume 13.77 Å³/atom. Energy 0.0 meV/atom.

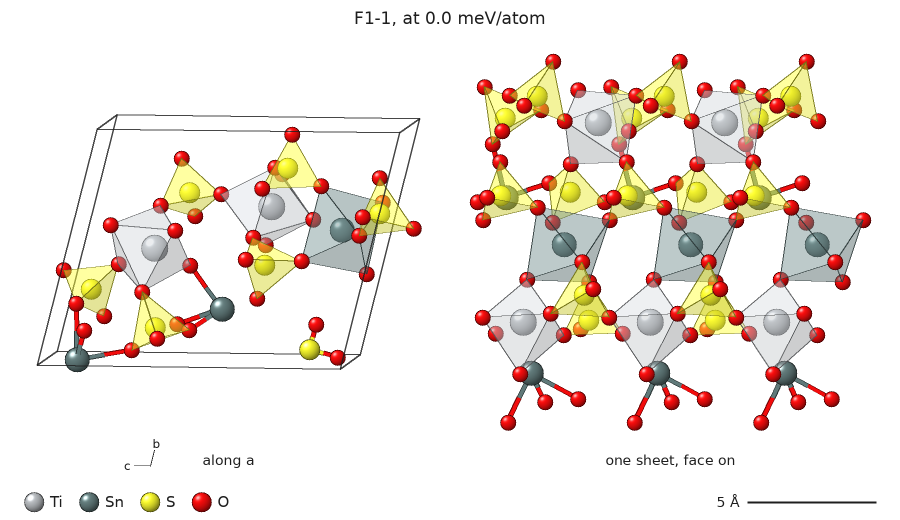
F1-1, at 0.0 meV/atom, seen along a (left) and as one sheet, face on (right), with its conventional cell outlined. Polyhedra are drawn round Ti, Sn and S where four to nine neighbours enclose it.

The special quasirandom structure of F1, relaxed:
P1; a 4.927, b 8.947, c 11.896, α 97.2, β 96.3, γ 102.0
Ti 0.122 0.172 0.517
Ti 0.703 0.037 0.969
Sn 0.525 0.456 0.734
Sn 0.361 0.576 0.145
Sn 0.131 0.638 0.409
S 0.687 0.862 0.357
S 0.286 0.284 0.943
S 0.099 0.683 0.686
S 0.636 0.102 0.686
S 0.864 0.665 0.979
S 0.543 0.401 0.370
S 0.245 0.029 0.149
O 0.564 0.255 0.969
O 0.222 0.706 0.578
O 0.839 0.023 0.374
O 0.418 0.850 0.403
O 0.030 0.815 0.741
O 0.070 0.146 0.903
O 0.691 0.586 0.058
O 0.395 0.251 0.387
O 0.389 0.068 0.598
O 0.586 0.012 0.778
O 0.848 0.426 0.415
O 0.795 0.807 0.959
O 0.325 0.635 0.758
O 0.852 0.775 0.426
O 0.285 0.388 0.855
O 0.847 0.550 0.649
O 0.199 0.369 0.045
O 0.639 0.792 0.236
O 0.520 0.423 0.249
O 0.873 0.072 0.630
O 0.161 0.684 0.027
O 0.447 0.526 0.438
O 0.825 0.556 0.871
O 0.705 0.271 0.734
O 0.254 0.356 0.601
O 0.083 0.591 0.245
O 0.962 0.074 0.108
O 0.387 0.987 0.039
Ti has 5 or 6 O at 1.77–2.25 Å, not counting any longer bonds; Sn has 6 O at 1.92–2.19 Å; S has 2 or 4 O at 1.41–1.59 Å.
Volume 12.60 Å³/atom. Energy +107.9 meV/atom.

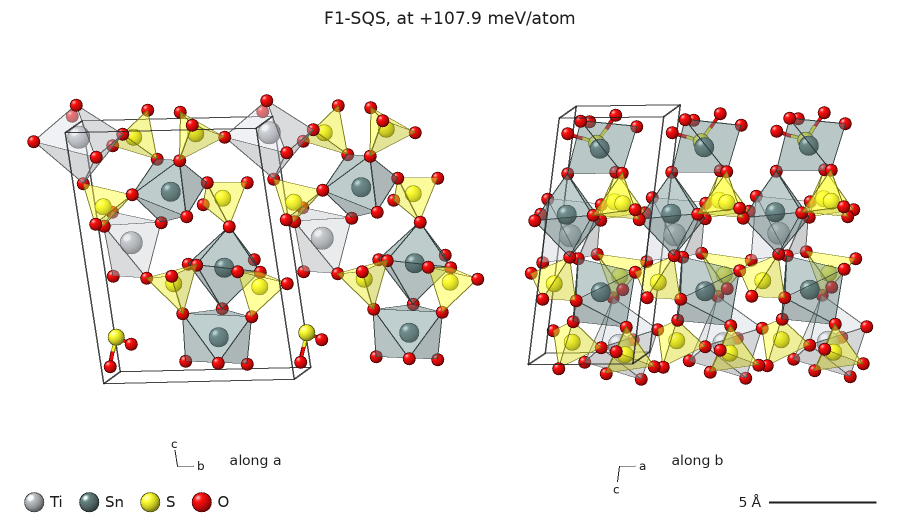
F1-SQS, at +107.9 meV/atom, seen along a (left) and along b (right), with its conventional cell outlined. Polyhedra are drawn round Ti, Sn and S where four to nine neighbours enclose it.

## Framework F2

Framework F2 was taken from state S6. In its cell of 40 atoms, Ti and Sn share sites, which gives 10 arrangements. With the shared sites taken as alike it has space group P1, and 1 symmetry operations map the cell on itself. Symmetry leaves 10 distinct ones, and all were relaxed. In 1 the atoms left the framework as they relaxed.

At 300 K, kT = 0.02585 eV. For F2, the 10 largest terms g exp(−ΔE/kT), with ΔE in eV for the cell of 40 atoms above its lowest ordering, and g the number of arrangements that an ordering stands for:
1 × exp(−0.0000/0.02585) = 1
1 × exp(−0.1451/0.02585) = 0.003648
1 × exp(−0.6045/0.02585) = 6.991e-11
1 × exp(−1.7660/0.02585) = 2.15e-30
1 × exp(−2.9716/0.02585) = 1.2e-50
1 × exp(−3.2150/0.02585) = 9.781e-55
1 × exp(−3.2753/0.02585) = 9.485e-56
1 × exp(−3.8430/0.02585) = 2.757e-65
1 × exp(−4.3658/0.02585) = 4.555e-74
1 × exp(−7.3887/0.02585) = 7.51e-125
Z = 1.004, so F = −kT ln Z = -0.0001 eV for the cell, or 0.00 meV/atom. The mean ΔE is 0.0005 eV, so S = ln Z + ⟨ΔE⟩/kT = 0.004 + 0.020 = 0.024 k for the cell, against ln 10 = 2.302 k for a random arrangement.

At 900 K, kT = 0.07756 eV. For F2, the 10 largest terms g exp(−ΔE/kT), with ΔE in eV for the cell of 40 atoms above its lowest ordering, and g the number of arrangements that an ordering stands for:
1 × exp(−0.0000/0.07756) = 1
1 × exp(−0.1451/0.07756) = 0.1539
1 × exp(−0.6045/0.07756) = 0.0004119
1 × exp(−1.7660/0.07756) = 1.291e-10
1 × exp(−2.9716/0.07756) = 2.29e-17
1 × exp(−3.2150/0.07756) = 9.926e-19
1 × exp(−3.2753/0.07756) = 4.561e-19
1 × exp(−3.8430/0.07756) = 3.021e-22
1 × exp(−4.3658/0.07756) = 3.571e-25
1 × exp(−7.3887/0.07756) = 4.219e-42
Z = 1.154, so F = −kT ln Z = -0.0111 eV for the cell, or -0.28 meV/atom. The mean ΔE is 0.0196 eV, so S = ln Z + ⟨ΔE⟩/kT = 0.144 + 0.252 = 0.396 k for the cell, against ln 10 = 2.302 k for a random arrangement.

For F2 against temperature: the mean energy and the free energy of the arrangements (meV/atom above the lowest state, without vibrations), their entropy and heat capacity (k per atom), the lowest ordering's share, and the Warren–Cowley parameters of nearest shared sites (Ti-Sn), which are negative where unlike neighbours are commoner than by chance. Where the atoms' sizes differ much, that shell can miss the longer bonds, and since the parameters are normalised by the overall composition they can then pass their usual bounds. An ordering's symmetry copies count as arrangements here. A random arrangement's entropy is 0.058 k per atom.
100 K: E +1.7, F +1.7, S 0.000, C 0.000, lowest 100%, α -1.08
200 K: E +1.7, F +1.7, S 0.000, C 0.000, lowest 100%, α -1.08
300 K: E +1.7, F +1.7, S 0.001, C 0.003, lowest 100%, α -1.08
450 K: E +1.8, F +1.7, S 0.003, C 0.008, lowest 98%, α -1.08
600 K: E +1.9, F +1.7, S 0.005, C 0.011, lowest 94%, α -1.08
750 K: E +2.1, F +1.6, S 0.008, C 0.011, lowest 90%, α -1.08
900 K: E +2.2, F +1.5, S 0.010, C 0.011, lowest 87%, α -1.08
1050 K: E +2.4, F +1.3, S 0.011, C 0.010, lowest 83%, α -1.08
1200 K: E +2.5, F +1.2, S 0.013, C 0.010, lowest 80%, α -1.08
1500 K: E +2.7, F +0.8, S 0.015, C 0.009, lowest 75%, α -1.07
1800 K: E +3.0, F +0.4, S 0.017, C 0.009, lowest 71%, α -1.05

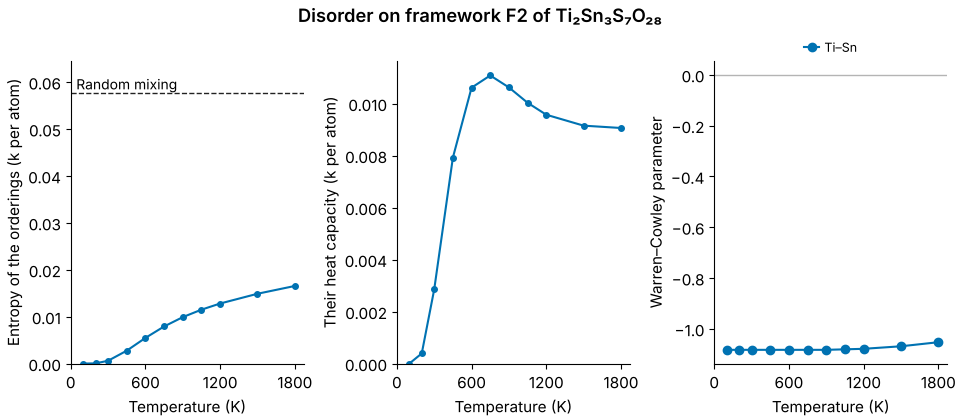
The orderings of framework F2 in equilibrium, without vibrations. Their entropy is 0.001 k per atom at 300 K and 0.010 at 900 K, against 0.058 for random mixing. A negative Warren–Cowley parameter means that unlike neighbours are commoner than by chance.

The lowest ordering of F2:
P1; a 4.935, b 9.379, c 11.961, α 94.0, β 96.9, γ 92.2
Ti 0.078 0.440 0.724
Ti 0.642 0.632 0.378
Sn 0.894 0.573 0.122
Sn 0.795 0.171 0.494
Sn 0.789 0.950 0.846
S 0.117 0.832 0.317
S 0.909 0.296 0.952
S 0.587 0.647 0.658
S 0.317 0.124 0.704
S 0.363 0.657 0.959
S 0.136 0.419 0.356
S 0.462 0.092 0.152
O 0.184 0.279 0.997
O 0.681 0.668 0.548
O 0.199 0.979 0.322
O 0.869 0.810 0.374
O 0.493 0.778 0.706
O 0.738 0.163 0.936
O 0.238 0.582 0.048
O 0.068 0.274 0.379
O 0.175 0.101 0.587
O 0.185 0.038 0.781
O 0.423 0.454 0.401
O 0.254 0.794 0.941
O 0.828 0.603 0.733
O 0.328 0.747 0.379
O 0.883 0.365 0.844
O 0.366 0.533 0.641
O 0.761 0.391 0.032
O 0.067 0.767 0.199
O 0.101 0.438 0.234
O 0.601 0.081 0.701
O 0.663 0.680 0.006
O 0.966 0.520 0.414
O 0.342 0.558 0.860
O 0.326 0.277 0.743
O 0.894 0.355 0.608
O 0.633 0.590 0.235
O 0.547 0.212 0.231
O 0.652 0.980 0.144
Ti has 6 O at 1.69–2.17 Å; Sn has 3 to 6 O at 1.98–2.53 Å; S has 2 or 4 O at 1.42–1.52 Å.
Volume 13.69 Å³/atom. Energy +1.7 meV/atom.

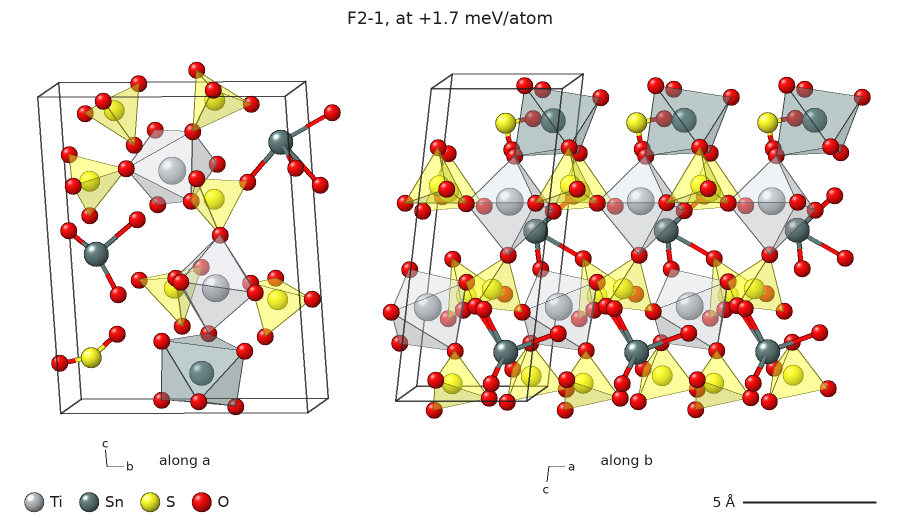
F2-1, at +1.7 meV/atom, seen along a (left) and along b (right), with its conventional cell outlined. Polyhedra are drawn round Ti, Sn and S where four to nine neighbours enclose it.

The special quasirandom structure of F2, relaxed:
P1; a 5.016, b 9.182, c 11.891, α 96.1, β 99.8, γ 91.7
Ti 0.882 0.951 0.825
Ti 0.633 0.634 0.381
Sn 0.098 0.429 0.722
Sn 0.848 0.570 0.120
Sn 0.806 0.155 0.484
S 0.102 0.836 0.323
S 0.937 0.285 0.955
S 0.607 0.655 0.669
S 0.362 0.115 0.696
S 0.309 0.666 0.954
S 0.124 0.422 0.353
S 0.433 0.090 0.158
O 0.209 0.299 0.015
O 0.695 0.681 0.562
O 0.168 0.987 0.326
O 0.868 0.811 0.382
O 0.563 0.792 0.735
O 0.814 0.136 0.942
O 0.151 0.597 0.029
O 0.065 0.272 0.367
O 0.211 0.089 0.579
O 0.233 0.037 0.775
O 0.410 0.462 0.403
O 0.195 0.799 0.919
O 0.830 0.589 0.744
O 0.327 0.757 0.385
O 0.908 0.336 0.840
O 0.360 0.557 0.642
O 0.750 0.381 0.018
O 0.040 0.763 0.203
O 0.083 0.445 0.229
O 0.641 0.072 0.697
O 0.593 0.696 0.018
O 0.957 0.523 0.412
O 0.336 0.555 0.859
O 0.380 0.276 0.737
O 0.870 0.344 0.586
O 0.599 0.588 0.234
O 0.533 0.221 0.231
O 0.597 0.965 0.166
Ti has 5 or 6 O at 1.73–2.35 Å, not counting any longer bonds; Sn has 3 or 6 O at 1.89–2.37 Å; S has 2 or 4 O at 1.42–1.54 Å.
Volume 13.40 Å³/atom. Energy +82.1 meV/atom.

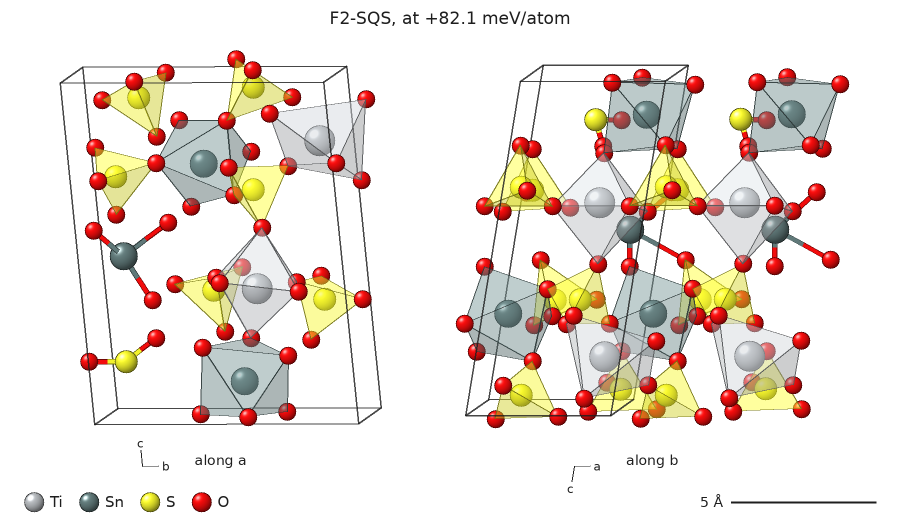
F2-SQS, at +82.1 meV/atom, seen along a (left) and along b (right), with its conventional cell outlined. Polyhedra are drawn round Ti, Sn and S where four to nine neighbours enclose it.

## Framework F3

Framework F3 was taken from state S8. In its cell of 40 atoms, Ti and Sn share sites, which gives 10 arrangements. With the shared sites taken as alike it has space group P1, and 1 symmetry operations map the cell on itself. Symmetry leaves 10 distinct ones, and all were relaxed.

At 300 K, kT = 0.02585 eV. For F3, the 10 largest terms g exp(−ΔE/kT), with ΔE in eV for the cell of 40 atoms above its lowest ordering, and g the number of arrangements that an ordering stands for:
1 × exp(−0.0000/0.02585) = 1
1 × exp(−0.1624/0.02585) = 0.00187
1 × exp(−0.7855/0.02585) = 6.376e-14
1 × exp(−1.6001/0.02585) = 1.316e-27
1 × exp(−1.6248/0.02585) = 5.057e-28
1 × exp(−1.7420/0.02585) = 5.45e-30
1 × exp(−1.8362/0.02585) = 1.423e-31
1 × exp(−1.9031/0.02585) = 1.069e-32
1 × exp(−2.0671/0.02585) = 1.882e-35
1 × exp(−4.2168/0.02585) = 1.446e-71
Z = 1.002, so F = −kT ln Z = 0.0000 eV for the cell, or 0.00 meV/atom. The mean ΔE is 0.0003 eV, so S = ln Z + ⟨ΔE⟩/kT = 0.002 + 0.012 = 0.014 k for the cell, against ln 10 = 2.302 k for a random arrangement.

At 900 K, kT = 0.07756 eV. For F3, the 10 largest terms g exp(−ΔE/kT), with ΔE in eV for the cell of 40 atoms above its lowest ordering, and g the number of arrangements that an ordering stands for:
1 × exp(−0.0000/0.07756) = 1
1 × exp(−0.1624/0.07756) = 0.1232
1 × exp(−0.7855/0.07756) = 3.995e-05
1 × exp(−1.6001/0.07756) = 1.096e-09
1 × exp(−1.6248/0.07756) = 7.967e-10
1 × exp(−1.7420/0.07756) = 1.76e-10
1 × exp(−1.8362/0.07756) = 5.221e-11
1 × exp(−1.9031/0.07756) = 2.203e-11
1 × exp(−2.0671/0.07756) = 2.66e-12
1 × exp(−4.2168/0.07756) = 2.436e-24
Z = 1.123, so F = −kT ln Z = -0.0090 eV for the cell, or -0.23 meV/atom. The mean ΔE is 0.0178 eV, so S = ln Z + ⟨ΔE⟩/kT = 0.116 + 0.230 = 0.346 k for the cell, against ln 10 = 2.302 k for a random arrangement.

For F3 against temperature: the mean energy and the free energy of the arrangements (meV/atom above the lowest state, without vibrations), their entropy and heat capacity (k per atom), the lowest ordering's share, and the Warren–Cowley parameters of nearest shared sites (Ti-Sn), which are negative where unlike neighbours are commoner than by chance. Where the atoms' sizes differ much, that shell can miss the longer bonds, and since the parameters are normalised by the overall composition they can then pass their usual bounds. An ordering's symmetry copies count as arrangements here. A random arrangement's entropy is 0.058 k per atom.
100 K: E +2.0, F +2.0, S 0.000, C 0.000, lowest 100%, α -1.08
200 K: E +2.0, F +2.0, S 0.000, C 0.000, lowest 100%, α -1.08
300 K: E +2.0, F +2.0, S 0.000, C 0.002, lowest 100%, α -1.08
450 K: E +2.0, F +1.9, S 0.002, C 0.006, lowest 99%, α -1.08
600 K: E +2.1, F +1.9, S 0.004, C 0.010, lowest 96%, α -1.08
750 K: E +2.3, F +1.8, S 0.007, C 0.011, lowest 93%, α -1.08
900 K: E +2.4, F +1.7, S 0.009, C 0.011, lowest 89%, α -1.08
1050 K: E +2.5, F +1.6, S 0.010, C 0.010, lowest 86%, α -1.08
1200 K: E +2.7, F +1.5, S 0.012, C 0.009, lowest 83%, α -1.08
1500 K: E +2.9, F +1.1, S 0.014, C 0.008, lowest 78%, α -1.08
1800 K: E +3.1, F +0.8, S 0.015, C 0.008, lowest 74%, α -1.07

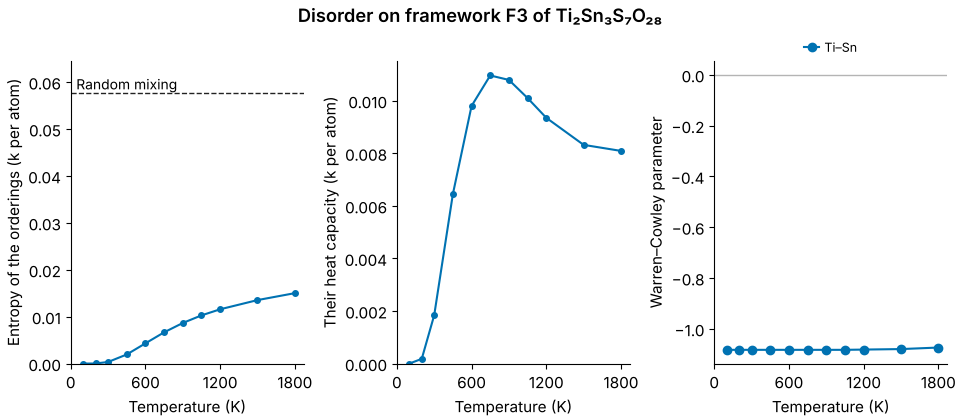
The orderings of framework F3 in equilibrium, without vibrations. Their entropy is 0.000 k per atom at 300 K and 0.009 at 900 K, against 0.058 for random mixing. A negative Warren–Cowley parameter means that unlike neighbours are commoner than by chance.

The lowest ordering of F3:
P1; a 4.948, b 10.099, c 12.321, α 103.6, β 99.1, γ 100.1
Ti 0.906 0.477 0.736
Ti 0.132 0.610 0.408
Sn 0.326 0.564 0.144
Sn 0.917 0.200 0.476
Sn 0.500 0.044 0.882
S 0.676 0.802 0.378
S 0.136 0.301 0.921
S 0.435 0.671 0.691
S 0.517 0.171 0.654
S 0.809 0.658 0.007
S 0.535 0.400 0.337
S 0.036 0.040 0.151
O 0.403 0.260 0.944
O 0.250 0.657 0.581
O 0.824 0.943 0.400
O 0.420 0.789 0.424
O 0.599 0.810 0.742
O 0.907 0.175 0.880
O 0.626 0.557 0.052
O 0.419 0.256 0.324
O 0.325 0.170 0.549
O 0.378 0.077 0.712
O 0.837 0.438 0.392
O 0.719 0.786 0.019
O 0.618 0.569 0.670
O 0.852 0.720 0.431
O 0.140 0.387 0.841
O 0.247 0.631 0.768
O 0.085 0.385 0.032
O 0.604 0.739 0.252
O 0.510 0.433 0.225
O 0.764 0.126 0.619
O 0.104 0.687 0.077
O 0.402 0.491 0.414
O 0.811 0.584 0.891
O 0.595 0.314 0.732
O 0.978 0.392 0.614
O 0.091 0.575 0.262
O 0.229 0.021 0.077
O 0.828 0.116 0.122
Ti has 6 O at 1.67–2.13 Å; Sn has 3 to 6 O at 1.99–2.47 Å; S has 2 or 4 O at 1.42–1.52 Å.
Volume 14.40 Å³/atom. Energy +2.0 meV/atom.

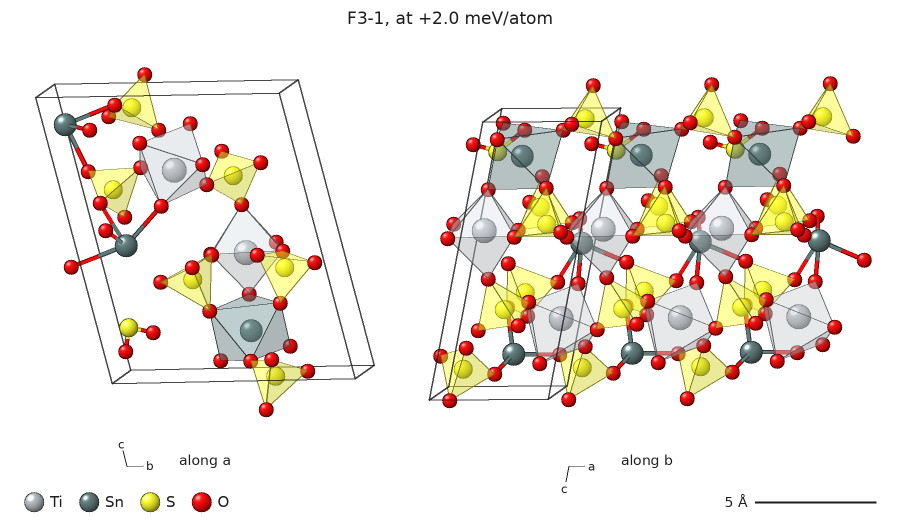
F3-1, at +2.0 meV/atom, seen along a (left) and along b (right), with its conventional cell outlined. Polyhedra are drawn round Ti, Sn and S where four to nine neighbours enclose it.

The special quasirandom structure of F3, relaxed:
P1; a 4.897, b 10.038, c 12.362, α 108.6, β 97.7, γ 95.4
Ti 0.297 0.551 0.162
Ti 0.549 0.049 0.870
Sn 0.894 0.486 0.760
Sn 0.982 0.219 0.486
Sn 0.121 0.633 0.436
S 0.628 0.813 0.390
S 0.147 0.297 0.925
S 0.399 0.693 0.717
S 0.569 0.167 0.656
S 0.787 0.649 0.031
S 0.555 0.407 0.349
S 0.079 0.973 0.012
O 0.417 0.246 0.929
O 0.210 0.692 0.611
O 0.732 0.950 0.393
O 0.368 0.813 0.441
O 0.565 0.833 0.770
O 0.919 0.182 0.868
O 0.619 0.542 0.062
O 0.467 0.266 0.346
O 0.379 0.152 0.550
O 0.454 0.069 0.712
O 0.861 0.447 0.398
O 0.713 0.787 0.074
O 0.583 0.585 0.683
O 0.822 0.757 0.464
O 0.152 0.402 0.864
O 0.216 0.664 0.795
O 0.109 0.369 0.046
O 0.575 0.711 0.271
O 0.506 0.426 0.236
O 0.841 0.136 0.629
O 0.091 0.647 0.070
O 0.428 0.513 0.436
O 0.751 0.600 0.900
O 0.590 0.316 0.738
O 0.010 0.408 0.616
O 0.082 0.578 0.263
O 0.232 0.985 0.912
O 0.787 0.017 0.985
Ti has 6 O at 1.71–2.15 Å; Sn has 3 or 6 O at 1.89–2.33 Å; S has 2 or 4 O at 1.41–1.57 Å.
Volume 14.12 Å³/atom. Energy +49.5 meV/atom.

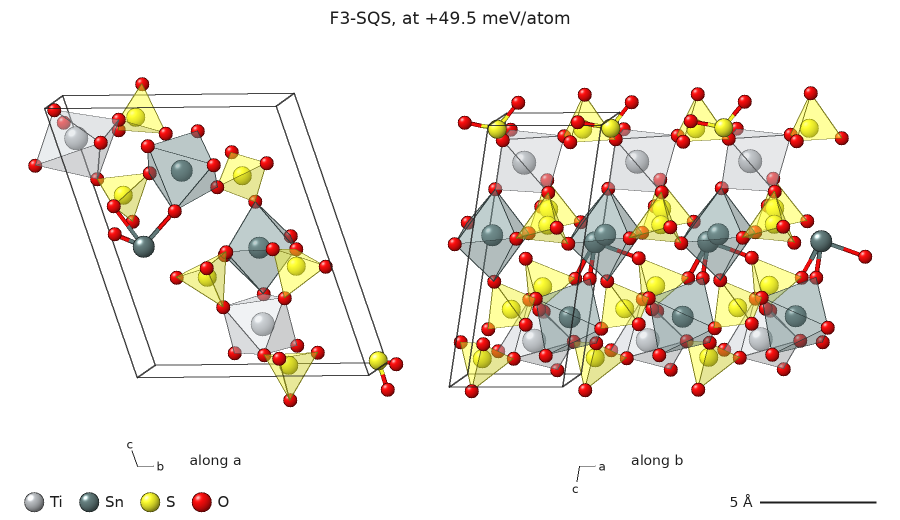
F3-SQS, at +49.5 meV/atom, seen along a (left) and along b (right), with its conventional cell outlined. Polyhedra are drawn round Ti, Sn and S where four to nine neighbours enclose it.

## Competing phases

184 phases of these elements were relaxed in the same potential. They are known or predicted structures, some with an element swapped. The lowest mixture of them with the composition Ti2Sn3S7O28, by shares of the atoms, with formation energies in eV per atom:
0.5500 of SnS2O8 (Pbca), -1.5179
0.0750 of SnO2 (P42/mnm), -1.9607
0.3500 of TiSO5 (Cc), -2.2206
0.0250 of S (Fddd), 0.0000
The mixture's formation energy is -1.7591 and that of the lowest state of Ti2Sn3S7O28 is -1.7251 eV per atom, so the crystal lies 34.0 meV/atom above the mixture at 0 K, without zero-point energy. At 0 K in this potential, Ti2Sn3S7O28 is unstable against decomposition into SnS2O8, SnO2, TiSO5 and S. A competing phase that the list lacks would raise that height.

Other phases, with the space group that each started in, its formation energy in eV per atom and its height in meV per atom above that mixture's plane:
S (P2/c) 0.002, +2
S (P21) 0.003, +3
S (P212121) 0.007, +7
TiSO5 (Pnma) -2.213, +8
SnO2 (Pbcn) -1.950, +11
Sn2S3O12 (P21/c) -1.525, +15
Sn2S3O12 (R-3) -1.520, +20
TiSn9O20 (C2/m) -2.076, +26
Ti2S3O12 (P21/c) -2.014, +27
Ti2S3O12 (R-3) -2.013, +28
SnSO5 (C2/c) -1.583, +29
SnSO4 (Pnma) -1.541, +41
SnSO4 (P-1) -1.540, +41
SnSO4 (P21/c) -1.541, +41
TiS2O8 (R3) -1.857, +48
TiSn4O10 (P-1) -2.193, +51
SnS2O6 (P21/c) -1.403, +52
TiS2O8 (R3) -1.850, +55
SO2 (Aea2) -1.134, +68
SO2 (P212121) -1.128, +74
Ti3Sn7O20 (Cmmm) -2.311, +75
S8O (Pca21) -0.120, +81
TiSn2O6 (P42/mnm) -2.351, +83
TiS2O6 (P21/c) -1.844, +83
Ti2Sn3O10 (Cmm2) -2.436, +92
TiSnO4 (Cmmm) -2.571, +99
TiSnO4 (Cm) -2.561, +109
Ti3Sn2O10 (Cmm2) -2.687, +124
Ti3SnO8 (P2) -2.891, +133
S4O9 (R-3) -1.109, +139
Ti7Sn3O20 (Cmmm) -2.813, +141
Ti4SnO10 (P-1) -2.948, +148
TiO2 (Pbcn) -3.226, +153
TiO2 (Pbca) -3.225, +154
Ti9SnO20 (C2/m) -3.083, +154
TiO2 (I41/amd) -3.224, +156
TiO2 (C2/m) -3.218, +161
S2O5 (P21) -1.123, +165
S2O5 (P21/c) -1.122, +166
SO3 (P21/c) -1.173, +179
SO3 (P-421c) -1.170, +182
SO3 (Pna21) -1.167, +185
SnS2 (P-3m1) -0.520, +239
SnS2 (P63mc) -0.520, +239
SnS2 (Fd-3m) -0.520, +240
Ti9O17 (P-1) -3.200, +240
Ti8O15 (P-1) -3.197, +251
Ti3SnO7 (P21/m) -2.880, +255
Ti7O13 (P-1) -3.193, +264
Ti6O11 (P-1) -3.187, +285
Ti6O11 (C2/m) -3.169, +302
Sn2O3 (R-3) -1.689, +304
Ti5O9 (P-1) -3.177, +314
TiSnO3 (R-3) -2.507, +336
Ti4O7 (P-1) -3.162, +360
TiSnO3 (I4/m) -2.478, +365
Sn3O4 (P42/mbc) -1.638, +368
Sn3O4 (Pbam) -1.638, +368
Sn2S3 (Pnma) -0.529, +382
TiSn2O4 (P42/mbc) -2.207, +407
Ti4O7 (P-1) -3.086, +437
Ti3O5 (C2/m) -3.138, +438
Ti3O5 (C2/c) -3.135, +442
Ti13O22 (Cmce) -3.114, +445
Sn5O6 (P21/c) -1.571, +447
Ti3O5 (C2/m) -3.123, +453
Ti3O5 (Cmcm) -3.113, +463
Ti11O18 (P1) -3.108, +488
Ti8O13 (R-3) -3.089, +515
Ti5O8 (P1) -3.105, +517
TiS3 (P21/m) -1.098, +535
Ti19O30 (P1) -3.100, +536
Ti2O3 (Pnma) -3.106, +588
SnS (Pnma) -0.545, +594
Ti2O3 (R-3c) -3.094, +601
SnO (P4/nmm) -1.430, +610
SnO (Cmce) -1.430, +610
Ti2O3 (Immm) -3.080, +615
SnS (Cmcm) -0.523, +616
SnO (Pca21) -1.421, +619
Ti3Sn5S12 (Pm) -0.923, +626
Ti2O3 (P21/m) -3.035, +660
TiSnS3 (Pnma) -1.062, +700
SnS (Aem2) -0.398, +741
SnS (Aem2) -0.393, +745
SO5 (P21/c) -0.734, +768
TiS2 (P-3m1) -1.396, +781
TiS2 (R-3m) -1.369, +809
TiS2 (C2/m) -1.358, +820
Ti13S24 (P-1) -1.444, +851
Ti3O4 (I4/mmm) -2.954, +875
Ti4SnS8 (R-3m) -1.309, +876
Ti7S12 (P-1) -1.489, +918
Ti10O13 (C2/m) -2.934, +925
Ti5S8 (C2/m) -1.528, +984
Ti2SnS4 (C2/m) -1.193, +998
Ti4O5 (I4/m) -2.890, +1014
Ti5S8 (Pm) -1.486, +1026
Ti5S8 (Cm) -1.486, +1027
Ti2S3 (Cc) -1.569, +1044
Ti2S3 (R-3) -1.551, +1062
Ti2S3 (P-31c) -1.551, +1062
Ti2S3 (C2/m) -1.549, +1064
TiSnS2 (R-3m) -1.085, +1118
Ti6O7 (C2/m) -2.832, +1153
Ti3S4 (P63/m) -1.579, +1221
Ti3S4 (C2/m) -1.564, +1236
Ti3S4 (Cmmm) -1.523, +1277
TiO (P-62m) -2.731, +1436
TiO (C2/m) -2.688, +1479
TiO (P-6m2) -2.659, +1508
TiS (P-6m2) -1.617, +1649
TiS (P63/mmc) -1.558, +1708
TiS (Pnma) -1.556, +1710
O2 (C2/m) 0.000, +1802
O2 (C2/m) 0.000, +1803
O2 (P41212) 0.003, +1806
Sn (Fd-3m) 0.000, +2277
Sn (I41/amd) 0.037, +2314
Sn (Pm-3n) 0.063, +2340
Sn (I4/mmm) 0.085, +2363
Ti3O2 (R-3c) -2.191, +2449
Ti2O (P-3m1) -1.935, +3020
Ti2O (Pnnm) -1.930, +3025
Ti2O (Pbcn) -1.924, +3031
Ti2O (P312) -1.894, +3062
Ti2S (Pnnm) -1.154, +3201
Ti2S (Pnma) -1.138, +3217
TiSn2 (Fddd) -0.286, +3409
Ti3SnO (Cmcm) -1.311, +3425
TiSn2 (Fddd) -0.269, +3427
TiSn2 (P6222) -0.265, +3431
Ti5O2 (C2/c) -1.660, +3521
Ti2Sn3 (Cmce) -0.365, +3614
Ti5Sn3O (P63/mcm) -0.941, +3647
Ti5Sn3S (P63/mcm) -0.724, +3664
Ti8S3 (C2/m) -0.941, +3810
Ti3O (P-31c) -1.492, +3858
Ti3O (P312) -1.488, +3862
Ti3O (R32) -1.476, +3874
Ti3O (R-3c) -1.473, +3876
Ti3S (Cmcm) -0.865, +4035
Ti3S (P42/n) -0.864, +4036
Ti6Sn2O (P-3m1) -0.951, +4110
Ti6Sn5 (P63/mmc) -0.439, +4159
Ti6Sn5 (Ibam) -0.422, +4176
Ti6Sn5 (Immm) -0.416, +4182
Ti6Sn2S (P-62m) -0.648, +4213
Ti5Sn4 (P63/mcm) -0.419, +4222
Ti24Sn19 (P2/m) -0.426, +4226
Ti5Sn4 (Pnma) -0.387, +4254
Ti5Sn4 (P41212) -0.366, +4275
Ti10Sn7 (P-31m) -0.426, +4354
Ti4O (R-3) -1.191, +4395
Ti20Sn13 (P2/m) -0.426, +4430
Ti5Sn3 (P63/mcm) -0.428, +4509
Ti7Sn4 (R-3m) -0.370, +4615
Ti2Sn (Pnma) -0.407, +4707
Ti2Sn (P63/mmc) -0.392, +4722
Ti9S2 (I41/amd) -0.607, +4738
Ti5O (C2/c) -0.995, +4749
Ti9S2 (Pbam) -0.592, +4752
Ti5Sn2 (C2/m) -0.343, +4973
Ti6O (P-31c) -0.873, +4984
Ti6O (P-31m) -0.865, +4991
Ti3Sn (Cmcm) -0.349, +5120
Ti3Sn (P63/mmc) -0.348, +5121
Ti3Sn (Pmmn) -0.340, +5129
Ti3Sn (Pm-3n) -0.329, +5139
Ti4Sn (Imma) -0.221, +5460
Ti13Sn3 (Pmm2) -0.243, +5492
Ti5Sn (Cmmm) -0.211, +5612
Ti8Sn (I4/mmm) -0.125, +5934
Ti (P63/mmc) 0.000, +6532
Ti (P6/mmm) 0.010, +6542
Ti (Fm-3m) 0.069, +6601

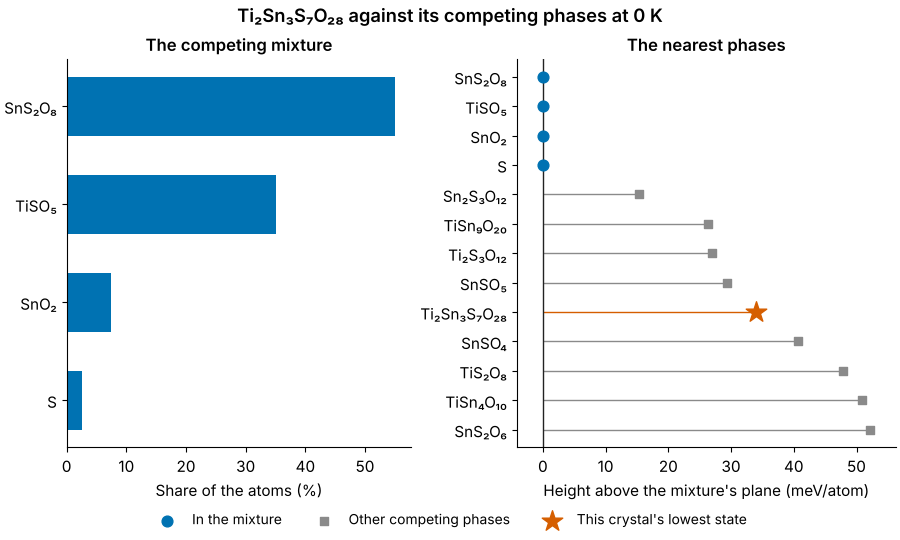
At 0 K the lowest state of Ti2Sn3S7O28 lies 34.0 meV/atom above the lowest mixture of the competing phases that were tried, which by shares of the atoms is 55% SnS2O8, 35% TiSO5, 7.5% SnO2 and 2.5% S. On the right, the lowest form of each nearby phase is set against a plane through the mixture's energies.

## The polymorphs against temperature

A polymorph is one ordered structure, or one framework with all its orderings, and states of nearly the same structure count as one. Its free energy is its static energy, with the free energy of its own orderings if it has any, plus harmonic vibrations, which for a framework are interpolated between those of up to three orderings. The symmetry copies of a framework's lowest ordering don't count as entropy in it, though some may remain where its symmetry wasn't found. Polymorphs don't mix: at each temperature the crystal takes the one of lowest free energy. The harmonic estimate flatters floppy frameworks, above all when hot, and knows nothing of melting. Orderings are worked out for only a few frameworks at most, so any other polymorph has no entropy of mixing, and its free energy is an upper bound.

The polymorphs in order of free energy at 300 K, with the space group (at a tolerance of its own, so it can differ from the other tables') and the volume in Å³/atom of the lowest state, and the energy in meV per atom above the products: static, and then the free energy at 100, 300, 600 and 900 K:
F1, P1, 13.77: +34.0; +30.3, +30.2, +66.0, +122.0 (orderings of one framework)
F3, P1, 14.40: +36.0; +32.2, +31.9, +67.5, +123.5 (orderings of one framework)
F2, P1, 13.69: +35.7; +32.1, +32.2, +68.4, +124.9 (orderings of one framework)
S9, P1, 13.85: +36.4; +33.2, +34.2, +71.7, +129.6
S17, P1, 14.05: +40.3; +36.2, +35.6, +70.7, +126.2
S15, P1, 13.68: +39.4; +35.6, +35.8, +72.0, +128.6
S21, P1, 14.28: +44.5; +40.2, +39.4, +74.0, +129.1
S22, P1, 14.20: +45.0; +40.8, +40.2, +75.2, +130.6
S23, P1, 14.15: +45.3; +41.5, +41.2, +76.8, +132.8
S39, P1, 14.17: +48.7; +44.6, +43.5, +77.8, +132.6
S38, P1, 14.16: +48.6; +44.4, +43.9, +79.0, +134.6
S41, P1, 13.84: +49.5; +45.1, +44.1, +78.3, +133.0
S30, P1, 13.80: +47.4; +44.0, +44.6, +81.7, +139.2
S25, P1, 14.07: +46.0; +43.2, +45.0, +84.2, +143.6
S26, P1, 14.37: +46.2; +43.5, +45.5, +84.8, +144.5
S101, P1, 13.94: +53.7; +48.9, +46.9, +79.8, +133.0

Would Ti2Sn3S7O28 split into other compounds? At each temperature in K, its lowest polymorph, that polymorph's free energy in meV per atom above the products', so that it splits where this is positive, and the reaction:
0 (static): S1, +34.0; Ti2Sn3S7O28 → 2 SnS2O8 + SnO2 + 2 TiSO5 + S
100: F1, +30.3; Ti2Sn3S7O28 → 2 SnS2O8 + SnO2 + 2 TiSO5 + S
200: F1, +27.9; Ti2Sn3S7O28 → 2 SnS2O8 + SnO2 + 2 TiSO5 + S
300: F1, +30.2; Ti2Sn3S7O28 → SnS2O8 + 2 SnO2 + 2 TiSO5 + 3 SO2 (gas)
450: F1, +48.3; Ti2Sn3S7O28 → SnS2O8 + 2 SnO2 + 2 TiSO5 + 3 SO2 (gas)
600: F1, +66.0; Ti2Sn3S7O28 → SnS2O8 + 2 SnO2 + 2 TiSO5 + 3 SO2 (gas)
750: F1, +90.6; Ti2Sn3S7O28 → 3 SnO2 + 2 TiSO5 + 3 SO2 (gas) + 2 SO3 (gas)
900: F1, +122.0; Ti2Sn3S7O28 → 3 SnO2 + 2 TiSO5 + 3 SO2 (gas) + 2 SO3 (gas)

In this potential, at 100 and 200 K Ti2Sn3S7O28 is unstable, and would split into S, SnO2, SnS2O8 and TiSO5; at 300, 450 and 600 K it is unstable, and would split into SnO2, SnS2O8, TiSO5 and SO2 gas; at 750 and 900 K it is unstable, and would split into SnO2, TiSO5, SO2 gas and SO3 gas. The products are the lowest mixture of the competing phases at each temperature, as ordered harmonic solids or ideal gases at 1 bar. There are no liquids, so a temperature at which a gas appears is rough. They form no solid solutions, which flatters a hot crystal. Nothing here says how fast it would split.

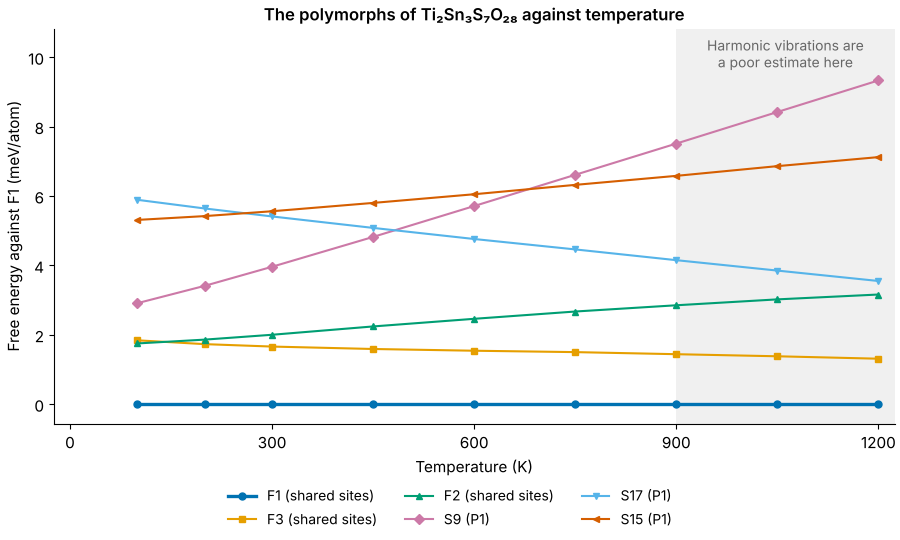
The free energies of the 6 polymorphs that come nearest to the lowest at some temperature up to 900 K, each with harmonic vibrations and any orderings of its own. The lowest is F1 from 100 to 900 K. The next is F3 at 300 K, 1.7 meV/atom higher, and F3 at 900 K, 1.4 meV/atom higher.

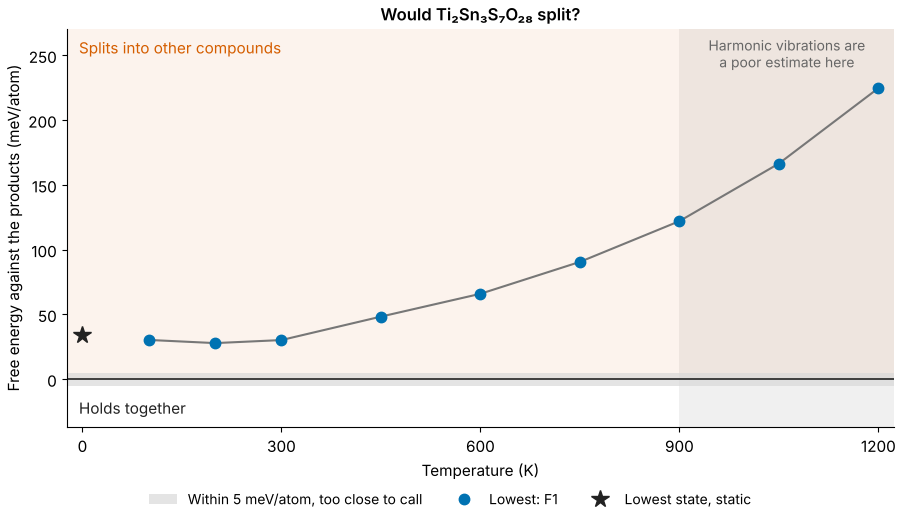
The free energy of the lowest polymorph against the lowest products at each temperature, in the learned potential with harmonic vibrations on both sides. It lies at +30.2 meV/atom at 300 K and +122.0 at 900 K. The products are SnO2, SnS2O8, TiSO5 and SO2 gas at 300 K, and SnO2, TiSO5, SO2 gas and SO3 gas at 900 K. By 1200 K they are SnO2, TiO2, O2 gas and SO2 gas. They form no solid solutions, and nothing is allowed to melt.
